# Thermal expansion and heat capacity: CsZnCuF4, polymorph S1

The nominal charges in CsZnCuF4 are Cs +1, Zn +2, Cu +1 and F -1.

The phonons here are calculated in the learned interatomic potential that was used for the structure search.

A harmonic crystal doesn't expand. A real one does because its frequencies change with strain, so that straining it can lower the phonons' free energy at the cost of some elastic energy. Two routes are taken. The first expands to first order about the static structure, which gives every direction. The second finds the least of the free energy over several volumes, which also gives the bulk modulus against temperature, but it keeps the static shape of the cell at each volume. Neither includes the change of frequency that the phonons' own amplitudes bring.

## Polymorph S1

The structure (P-1, 28 atoms) was taken from DFT and relaxed again in the learned potential, since phonons need a structure at rest in the forces that are used. Its volume went from 16.087 to 16.537 Å³ per atom, a change of 2.8%, and the furthest that an atom moved within the cell was 0.171 Å. The conventional cell is then a = 6.255, b = 7.254 and c = 10.213 Å, with α = 92.1°, β = 90.0° and γ = 90.0°.

The force constants come from moving each of the 28 atoms of the primitive cell by ±0.02 Å along three axes, in a supercell of 2464 atoms. On a mesh of 10×8×6 wave vectors, which avoids Γ, the frequencies reach 18.92 THz and average 6.48 THz. The lowest is 0.22 THz, so none is imaginary.

The mesh's modes are spread as follows, per atom of the crystal. Each mode is divided among the elements by their shares of its kinetic energy.

| Frequency (THz) | All | F | Cu | Zn | Cs |
| --- | --- | --- | --- | --- | --- |
| 0.00 to 0.63 | 0.0113 | 0.0025 | 0.0018 | 0.0020 | 0.0050 |
| 0.63 to 1.26 | 0.1320 | 0.0177 | 0.0162 | 0.0106 | 0.0875 |
| 1.26 to 1.89 | 0.2369 | 0.0536 | 0.0724 | 0.0175 | 0.0933 |
| 1.89 to 2.52 | 0.3249 | 0.0496 | 0.0987 | 0.0217 | 0.1549 |
| 2.52 to 3.15 | 0.1850 | 0.0459 | 0.0674 | 0.0229 | 0.0488 |
| 3.15 to 3.78 | 0.1609 | 0.0660 | 0.0434 | 0.0378 | 0.0136 |
| 3.78 to 4.41 | 0.1676 | 0.0699 | 0.0291 | 0.0564 | 0.0123 |
| 4.41 to 5.05 | 0.1567 | 0.0994 | 0.0139 | 0.0372 | 0.0063 |
| 5.05 to 5.68 | 0.1662 | 0.1114 | 0.0137 | 0.0385 | 0.0027 |
| 5.68 to 6.31 | 0.1762 | 0.1423 | 0.0092 | 0.0231 | 0.0015 |
| 6.31 to 6.94 | 0.1241 | 0.0974 | 0.0040 | 0.0222 | 0.0006 |
| 6.94 to 7.57 | 0.1594 | 0.1254 | 0.0043 | 0.0291 | 0.0006 |
| 7.57 to 8.20 | 0.1137 | 0.0961 | 0.0020 | 0.0152 | 0.0004 |
| 8.20 to 8.83 | 0.1076 | 0.0897 | 0.0016 | 0.0159 | 0.0003 |
| 8.83 to 9.46 | 0.1004 | 0.0830 | 0.0021 | 0.0152 | 0.0002 |
| 9.46 to 10.09 | 0.1146 | 0.0854 | 0.0016 | 0.0274 | 0.0001 |
| 10.09 to 10.72 | 0.0625 | 0.0478 | 0.0006 | 0.0139 | 0.0002 |
| 10.72 to 11.35 | 0.0650 | 0.0588 | 0.0002 | 0.0059 | 0.0001 |
| 11.35 to 11.98 | 0.0065 | 0.0058 | 0.0000 | 0.0007 | 0.0000 |
| 12.61 to 13.24 | 0.0539 | 0.0494 | 0.0005 | 0.0039 | 0.0000 |
| 13.24 to 13.87 | 0.0725 | 0.0681 | 0.0009 | 0.0034 | 0.0000 |
| 13.87 to 14.50 | 0.0542 | 0.0491 | 0.0011 | 0.0039 | 0.0000 |
| 14.50 to 15.14 | 0.0677 | 0.0628 | 0.0018 | 0.0031 | 0.0000 |
| 15.14 to 15.77 | 0.0293 | 0.0265 | 0.0024 | 0.0005 | 0.0000 |
| 15.77 to 16.40 | 0.0528 | 0.0397 | 0.0130 | 0.0002 | 0.0000 |
| 16.40 to 17.03 | 0.0259 | 0.0206 | 0.0052 | 0.0002 | 0.0000 |
| 17.03 to 17.66 | 0.0080 | 0.0055 | 0.0025 | 0.0000 | 0.0000 |
| 17.66 to 18.29 | 0.0381 | 0.0264 | 0.0116 | 0.0000 | 0.0000 |
| 18.29 to 18.92 | 0.0262 | 0.0186 | 0.0075 | 0.0001 | 0.0000 |

### Heat capacity and entropy

With x = hν/kT, a mode adds k·x²eˣ/(eˣ − 1)² to the heat capacity, k[x/(eˣ − 1) − ln(1 − e⁻ˣ)] to the entropy, and hν/2 + kT ln(1 − e⁻ˣ) to the free energy. These are averaged over the mesh, and given per atom. The mean square frequency is 62.15 THz², which corresponds to a Debye temperature of (h/k)·√(5⟨ν²⟩/3) = 488 K.

| T (K) | Free energy (meV) | Energy (meV) | Entropy (k) | Cv (k) | Cv (J/(g K)) |
| --- | --- | --- | --- | --- | --- |
| 0 | 40.20 | 40.20 | 0.0000 | 0.0000 | 0.0000 |
| 30 | 40.01 | 40.62 | 0.2383 | 0.4667 | 0.0804 |
| 40 | 39.73 | 41.12 | 0.4030 | 0.6859 | 0.1182 |
| 50 | 39.31 | 41.80 | 0.5779 | 0.8863 | 0.1527 |
| 75 | 37.59 | 44.19 | 1.0214 | 1.3129 | 0.2262 |
| 100 | 34.92 | 47.39 | 1.4467 | 1.6461 | 0.2836 |
| 125 | 31.38 | 51.23 | 1.8430 | 1.9039 | 0.3280 |
| 150 | 27.01 | 55.55 | 2.2085 | 2.1038 | 0.3624 |
| 200 | 16.06 | 65.27 | 2.8551 | 2.3821 | 0.4104 |
| 250 | 2.54 | 75.93 | 3.4068 | 2.5564 | 0.4404 |
| 300 | −13.19 | 87.21 | 3.8836 | 2.6696 | 0.4599 |
| 350 | −30.84 | 98.89 | 4.3012 | 2.7461 | 0.4731 |
| 400 | −50.19 | 110.84 | 4.6716 | 2.7995 | 0.4823 |
| 450 | −71.04 | 122.99 | 5.0037 | 2.8381 | 0.4890 |
| 500 | −93.26 | 135.28 | 5.3043 | 2.8667 | 0.4939 |
| 600 | −141.30 | 160.17 | 5.8307 | 2.9055 | 0.5006 |
| 700 | −193.53 | 185.32 | 6.2805 | 2.9296 | 0.5047 |
| 800 | −249.38 | 210.63 | 6.6728 | 2.9457 | 0.5075 |
| 900 | −308.41 | 236.07 | 7.0204 | 2.9568 | 0.5094 |
| 1000 | −370.27 | 261.59 | 7.3324 | 2.9649 | 0.5108 |

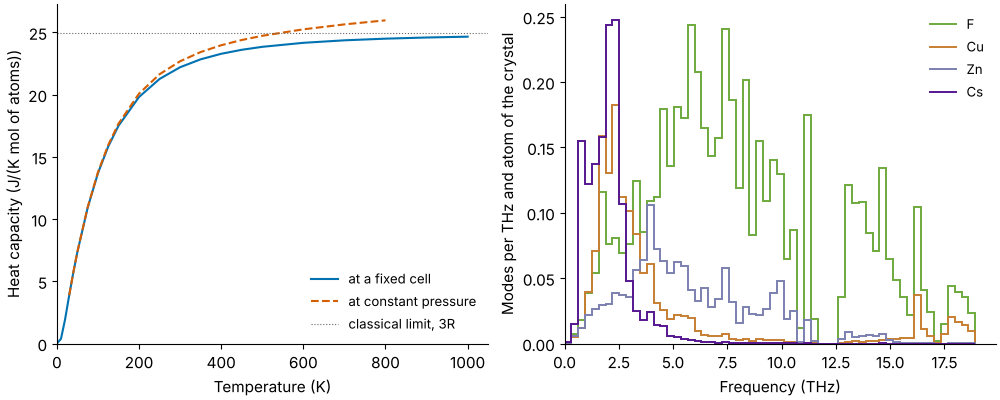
The lattice's heat capacity in S1 (left), and the density of the phonons from which it comes, divided among the elements by their shares of each mode's kinetic energy (right). The curve at constant pressure ends before the strain from warming passes 1.7% in the mean or 3% in one direction.

### Stiffness

The cell was strained by ±0.6% in each of the six Voigt directions, with shears as engineering strains, and its atoms were relaxed each time. x, y and z are the Cartesian axes in which the conventional cell's unit vectors are a = (1.000, 0.002, 0.000), b = (0.002, −1.000, 0.000), c = (0.000, 0.037, −0.999). Stresses are in GPa, and positive in tension.

| Strain | xx | yy | zz | yz | xz | xy | Energy (meV/atom) | Largest shift (Å) |
| --- | --- | --- | --- | --- | --- | --- | --- | --- |
| +xx | 0.344 | 0.152 | 0.129 | −0.017 | 0.000 | 0.000 | 0.109 | 0.011 |
| −xx | −0.358 | −0.157 | −0.132 | 0.017 | 0.000 | 0.000 | 0.112 | 0.011 |
| +yy | 0.152 | 0.565 | 0.217 | −0.093 | 0.000 | −0.001 | 0.177 | 0.016 |
| −yy | −0.157 | −0.575 | −0.227 | 0.091 | 0.000 | 0.001 | 0.179 | 0.017 |
| +zz | 0.128 | 0.218 | 0.378 | −0.080 | 0.000 | 0.000 | 0.120 | 0.012 |
| −zz | −0.134 | −0.226 | −0.397 | 0.079 | 0.000 | 0.000 | 0.124 | 0.011 |
| +yz | −0.017 | −0.092 | −0.078 | 0.126 | 0.000 | 0.000 | 0.041 | 0.011 |
| −yz | 0.017 | 0.093 | 0.080 | −0.128 | 0.000 | 0.000 | 0.041 | 0.011 |
| +xz | 0.000 | 0.000 | 0.000 | 0.000 | 0.073 | −0.015 | 0.024 | 0.009 |
| −xz | 0.000 | 0.000 | −0.001 | 0.000 | −0.073 | 0.015 | 0.024 | 0.009 |
| +xy | 0.000 | 0.001 | 0.000 | 0.000 | −0.015 | 0.030 | 0.011 | 0.017 |
| −xy | 0.000 | 0.003 | 0.000 | 0.000 | 0.014 | −0.030 | 0.011 | 0.017 |

Each column of the stiffness is the difference between two such stresses over 0.012. So C₁₁ = (0.344 − (−0.358))/0.012 = 58.5 GPa. Making the matrix symmetric and giving it the relaxed structure's symmetry changes no entry by more than 0.1 GPa.

| C (GPa) | xx | yy | zz | yz | xz | xy |
| --- | --- | --- | --- | --- | --- | --- |
| xx | 58.5 | 25.8 | 21.8 | −2.8 | 0.0 | 0.0 |
| yy | 25.8 | 95.0 | 37.0 | −15.4 | 0.0 | −0.1 |
| zz | 21.8 | 37.0 | 64.6 | −13.2 | 0.0 | 0.0 |
| yz | −2.8 | −15.4 | −13.2 | 21.1 | 0.0 | 0.0 |
| xz | 0.0 | 0.0 | 0.0 | 0.0 | 12.2 | −2.4 |
| xy | 0.0 | −0.1 | 0.0 | 0.0 | −2.4 | 5.1 |

Its least eigenvalue is 4.3 GPa, so it resists every strain. Its inverse is the compliance S, and one over the sum of S's upper left nine entries is the static bulk modulus under even pressure, 36.2 GPa.

### Grüneisen parameters

The force constants were calculated again in each of the twelve strained cells. A mode with eigenvector e and angular frequency ω then has γᵢ = −⟨e|∂D/∂εᵢ|e⟩/(2ω²) = −∂ln ω/∂εᵢ, where D is the dynamical matrix, and its volume parameter is the mean of γ along x, y and z. The optical modes at Γ are these. Each tensor is given the relaxed structure's symmetry, since a supercell can have less. Modes within 0.005 THz share their mean. No separate long-range electric term is added to the phonons, so the splitting of longitudinal from transverse optical modes is missing at Γ and rough near it.

| Mode | THz | Mostly | γ xx | γ yy | γ zz | γ volume |
| --- | --- | --- | --- | --- | --- | --- |
| 4 | 1.06 | Cs 82% | −0.85 | 1.70 | 3.87 | 1.57 |
| 5 | 1.28 | Cs 90% | 3.10 | 0.39 | 1.69 | 1.73 |
| 6 | 1.28 | Cs 73% | 3.10 | 0.39 | 1.69 | 1.73 |
| 7 | 1.42 | Cs 46% | 0.12 | −0.07 | 0.44 | 0.16 |
| 8 | 1.51 | Cu 42% | 0.85 | 0.53 | −0.60 | 0.26 |
| 9 | 1.62 | F 40% | 3.40 | 3.47 | 3.46 | 3.44 |
| 10 | 1.67 | Cs 77% | 0.71 | 3.44 | 1.38 | 1.84 |
| 11 | 1.81 | Cu 64% | 0.07 | 0.60 | 0.03 | 0.24 |
| 12 | 1.88 | F 95% | 3.51 | 3.93 | 7.63 | 5.02 |
| 13 | 1.99 | Cu 42% | 0.46 | 0.96 | 0.39 | 0.60 |
| 14 | 2.09 | Cs 91% | 3.65 | −0.32 | 1.35 | 1.56 |
| 15 | 2.10 | Cu 69% | 1.06 | −0.64 | −0.27 | 0.05 |
| 16 | 2.22 | Cs 58% | 0.18 | 0.15 | 2.37 | 0.90 |
| 17 | 2.34 | Cs 55% | 1.38 | 1.63 | 1.44 | 1.48 |
| 18 | 2.46 | Cs 44% | 4.02 | 1.67 | 0.69 | 2.13 |
| 19 | 2.47 | Cs 51% | 1.69 | 3.04 | 3.06 | 2.60 |
| 20 | 2.55 | Cu 54% | 0.61 | 0.33 | 1.23 | 0.72 |
| 21 | 2.57 | Cs 54% | 0.53 | 1.22 | 3.34 | 1.70 |
| 22 | 2.59 | Cs 58% | 1.10 | 2.30 | 1.72 | 1.70 |
| 23 | 2.67 | Cs 50% | 3.68 | 1.01 | 0.55 | 1.75 |
| 24 | 2.81 | Cs 45% | 1.11 | 1.67 | 4.32 | 2.37 |
| 25 | 3.07 | F 52% | 2.82 | 0.04 | 0.42 | 1.09 |
| 26 | 3.10 | Cu 47% | 0.37 | 0.58 | 1.44 | 0.80 |
| 27 | 3.18 | F 38% | 0.56 | 0.97 | 0.65 | 0.72 |
| 28 | 3.29 | F 68% | 2.16 | 0.27 | 0.25 | 0.89 |
| 29 | 3.50 | F 46% | 0.34 | 1.02 | 1.56 | 0.97 |
| 30 | 3.82 | Zn 64% | 0.17 | 0.22 | 0.02 | 0.14 |
| 31 | 3.97 | Zn 47% | 0.65 | 2.75 | 0.71 | 1.37 |
| 32 | 4.09 | Zn 55% | 0.69 | −0.22 | 0.14 | 0.20 |
| 33 | 4.15 | Cu 48% | 0.47 | 0.88 | 1.72 | 1.02 |
| 34 | 4.40 | F 82% | 0.96 | 0.97 | 2.25 | 1.39 |
| 35 | 4.43 | F 63% | 2.03 | 0.70 | 0.46 | 1.07 |
| 36 | 4.44 | F 39% | 0.62 | 1.63 | 1.05 | 1.10 |
| 37 | 4.69 | F 49% | 0.35 | 1.04 | 0.79 | 0.72 |
| 38 | 4.99 | F 74% | 0.44 | −0.18 | 0.40 | 0.22 |
| 39 | 5.07 | F 72% | 0.64 | 0.71 | 0.66 | 0.67 |
| 40 | 5.21 | F 93% | 0.95 | 1.66 | 1.19 | 1.27 |
| 41 | 5.28 | Zn 47% | −0.07 | 1.22 | 0.58 | 0.58 |
| 42 | 5.39 | F 60% | 0.42 | 1.17 | 0.28 | 0.62 |
| 43 | 5.41 | F 75% | 0.90 | 1.24 | 0.52 | 0.88 |
| 44 | 5.73 | F 70% | 0.40 | 1.12 | 1.09 | 0.87 |
| 45 | 5.90 | F 93% | 1.43 | 0.24 | 0.41 | 0.69 |
| 46 | 5.97 | F 89% | 0.27 | 1.98 | 0.77 | 1.01 |
| 47 | 5.99 | F 99% | 3.65 | 1.35 | 0.93 | 1.97 |
| 48 | 6.06 | F 80% | 1.60 | −0.01 | −0.06 | 0.51 |
| 49 | 6.10 | F 78% | 0.06 | 0.49 | 0.94 | 0.50 |
| 50 | 6.22 | F 86% | 0.55 | 1.25 | 1.31 | 1.04 |
| 51 | 6.40 | F 76% | 0.29 | 0.59 | 1.08 | 0.66 |
| 52 | 6.64 | F 87% | 1.19 | 0.72 | 1.35 | 1.09 |
| 53 | 7.04 | F 82% | 0.47 | 0.98 | 0.74 | 0.73 |
| 54 | 7.36 | F 98% | 2.06 | 1.74 | 1.13 | 1.64 |
| 55 | 7.42 | F 91% | 0.93 | 0.59 | 1.17 | 0.90 |
| 56 | 7.54 | Zn 77% | 0.44 | 0.20 | 0.28 | 0.31 |
| 57 | 7.63 | F 84% | 0.82 | 1.61 | 1.71 | 1.38 |
| 58 | 7.89 | F 98% | 0.84 | 1.05 | 0.98 | 0.95 |
| 59 | 7.94 | F 70% | 0.21 | 2.39 | 0.62 | 1.07 |
| 60 | 8.47 | F 85% | 0.23 | 2.45 | 0.97 | 1.22 |
| 61 | 8.55 | F 73% | 0.31 | 1.35 | 0.65 | 0.77 |
| 62 | 8.58 | F 63% | 2.10 | 0.17 | 0.61 | 0.96 |
| 63 | 8.76 | F 90% | 1.04 | 0.61 | 1.03 | 0.89 |
| 64 | 9.04 | F 86% | 0.16 | 2.14 | 0.89 | 1.07 |
| 65 | 9.41 | F 64% | 1.12 | 1.87 | 1.73 | 1.57 |
| 66 | 9.46 | F 82% | 1.35 | 0.91 | 0.50 | 0.92 |
| 67 | 9.58 | F 80% | 0.94 | 0.75 | 1.22 | 0.97 |
| 68 | 9.58 | F 88% | 2.49 | 1.06 | 0.63 | 1.39 |
| 69 | 9.90 | F 84% | 1.64 | 0.75 | 0.89 | 1.10 |
| 70 | 10.26 | F 62% | 1.16 | 1.14 | 1.20 | 1.17 |
| 71 | 11.09 | F 97% | 0.81 | 0.95 | 0.43 | 0.73 |
| 72 | 11.29 | F 87% | 1.19 | 1.03 | 0.32 | 0.85 |
| 73 | 12.95 | F 94% | 0.45 | 1.73 | 0.77 | 0.98 |
| 74 | 13.09 | F 84% | 0.80 | 1.90 | 1.92 | 1.54 |
| 75 | 13.11 | F 98% | 0.20 | 1.63 | 0.52 | 0.78 |
| 76 | 13.58 | F 96% | 0.53 | 1.18 | 0.89 | 0.87 |
| 77 | 14.61 | F 97% | 0.42 | 1.28 | 0.97 | 0.89 |
| 78 | 14.67 | F 89% | 0.48 | 1.38 | 1.02 | 0.96 |
| 79 | 14.82 | F 92% | 0.83 | 0.95 | 0.86 | 0.88 |
| 80 | 16.06 | F 71% | 0.20 | 1.98 | 0.53 | 0.90 |
| 81 | 16.08 | F 70% | 0.17 | 1.94 | 0.54 | 0.88 |
| 82 | 16.27 | F 100% | 0.26 | 1.06 | 0.68 | 0.67 |
| 83 | 17.63 | F 66% | 0.26 | 1.09 | 0.70 | 0.68 |
| 84 | 18.40 | F 71% | 0.26 | 0.97 | 0.59 | 0.61 |

Over the whole mesh, with the branches numbered by frequency at each wave vector:

| Branch | Range (THz) | Mean γ | Its standard deviation | Heat capacity at 300 K (k) | Mostly |
| --- | --- | --- | --- | --- | --- |
| 1 | 0.22 to 0.83 | 0.63 | 1.81 | 0.999 | Cs 73% |
| 2 | 0.28 to 1.04 | 1.49 | 1.04 | 0.999 | Cs 77% |
| 3 | 0.45 to 1.34 | 0.75 | 0.55 | 0.998 | Cs 53% |
| 4 | 0.95 to 1.37 | 1.01 | 0.50 | 0.997 | Cs 50% |
| 5 | 1.12 to 1.57 | 1.08 | 0.39 | 0.996 | Cs 52% |
| 6 | 1.24 to 1.60 | 1.16 | 0.38 | 0.995 | Cs 53% |
| 7 | 1.35 to 1.73 | 1.87 | 0.76 | 0.995 | Cs 37% |
| 8 | 1.45 to 1.77 | 2.26 | 0.83 | 0.994 | Cu 36% |
| 9 | 1.61 to 1.89 | 2.16 | 0.92 | 0.994 | Cu 36% |
| 10 | 1.68 to 1.90 | 1.75 | 0.67 | 0.993 | Cs 40% |
| 11 | 1.75 to 2.01 | 1.55 | 0.58 | 0.992 | Cs 45% |
| 12 | 1.83 to 2.07 | 1.39 | 0.65 | 0.992 | Cs 47% |
| 13 | 1.93 to 2.13 | 1.42 | 0.45 | 0.991 | Cs 53% |
| 14 | 2.00 to 2.19 | 1.42 | 0.43 | 0.991 | Cs 53% |
| 15 | 2.07 to 2.26 | 1.50 | 0.40 | 0.990 | Cs 47% |
| 16 | 2.09 to 2.34 | 1.64 | 0.38 | 0.989 | Cs 51% |
| 17 | 2.20 to 2.39 | 1.68 | 0.36 | 0.989 | Cs 48% |
| 18 | 2.23 to 2.48 | 1.69 | 0.36 | 0.988 | Cs 43% |
| 19 | 2.34 to 2.54 | 1.60 | 0.31 | 0.987 | Cs 41% |
| 20 | 2.36 to 2.59 | 1.43 | 0.31 | 0.987 | Cs 40% |
| 21 | 2.48 to 2.80 | 1.56 | 0.31 | 0.986 | Cu 32% |
| 22 | 2.57 to 2.83 | 1.48 | 0.27 | 0.985 | Cs 33% |
| 23 | 2.66 to 2.98 | 1.28 | 0.31 | 0.983 | Cu 39% |
| 24 | 2.81 to 3.06 | 1.28 | 0.26 | 0.982 | Cu 42% |
| 25 | 2.94 to 3.43 | 1.15 | 0.19 | 0.980 | F 37% |
| 26 | 3.04 to 3.45 | 1.13 | 0.21 | 0.978 | F 40% |
| 27 | 3.17 to 3.57 | 1.03 | 0.20 | 0.976 | F 42% |
| 28 | 3.31 to 3.69 | 1.14 | 0.28 | 0.974 | F 44% |
| 29 | 3.39 to 3.86 | 1.08 | 0.20 | 0.972 | F 41% |
| 30 | 3.66 to 3.91 | 0.84 | 0.33 | 0.970 | Zn 41% |
| 31 | 3.76 to 4.05 | 1.00 | 0.26 | 0.968 | Zn 37% |
| 32 | 3.80 to 4.24 | 0.91 | 0.38 | 0.967 | F 37% |
| 33 | 3.97 to 4.30 | 0.81 | 0.28 | 0.964 | F 44% |
| 34 | 4.20 to 4.45 | 0.93 | 0.20 | 0.961 | F 51% |
| 35 | 4.38 to 4.58 | 0.97 | 0.17 | 0.959 | F 64% |
| 36 | 4.45 to 4.69 | 1.03 | 0.19 | 0.956 | F 68% |
| 37 | 4.57 to 4.88 | 0.81 | 0.17 | 0.954 | F 59% |
| 38 | 4.73 to 5.02 | 0.69 | 0.22 | 0.951 | F 62% |
| 39 | 4.91 to 5.18 | 0.73 | 0.22 | 0.947 | F 70% |
| 40 | 4.99 to 5.28 | 0.64 | 0.26 | 0.945 | F 66% |
| 41 | 5.16 to 5.51 | 0.71 | 0.31 | 0.942 | F 67% |
| 42 | 5.31 to 5.56 | 0.60 | 0.26 | 0.939 | F 65% |
| 43 | 5.39 to 5.75 | 0.52 | 0.17 | 0.937 | F 65% |
| 44 | 5.61 to 5.88 | 0.75 | 0.16 | 0.933 | F 77% |
| 45 | 5.72 to 5.93 | 0.68 | 0.18 | 0.930 | F 79% |
| 46 | 5.85 to 6.07 | 0.96 | 0.33 | 0.927 | F 85% |
| 47 | 5.94 to 6.14 | 0.90 | 0.24 | 0.926 | F 85% |
| 48 | 6.05 to 6.42 | 0.84 | 0.26 | 0.921 | F 76% |
| 49 | 6.10 to 6.52 | 0.89 | 0.17 | 0.918 | F 80% |
| 50 | 6.24 to 6.84 | 0.93 | 0.20 | 0.914 | F 75% |
| 51 | 6.42 to 7.04 | 0.94 | 0.17 | 0.908 | F 81% |
| 52 | 6.59 to 7.08 | 0.95 | 0.19 | 0.905 | F 81% |
| 53 | 6.92 to 7.24 | 0.91 | 0.16 | 0.899 | F 77% |
| 54 | 7.16 to 7.45 | 0.85 | 0.22 | 0.894 | F 77% |
| 55 | 7.27 to 7.56 | 0.98 | 0.15 | 0.890 | F 82% |
| 56 | 7.29 to 7.63 | 1.01 | 0.23 | 0.888 | F 78% |
| 57 | 7.50 to 7.99 | 1.17 | 0.13 | 0.884 | F 83% |
| 58 | 7.62 to 8.09 | 1.13 | 0.17 | 0.880 | F 85% |
| 59 | 7.66 to 8.31 | 1.17 | 0.14 | 0.874 | F 83% |
| 60 | 8.04 to 8.47 | 1.15 | 0.13 | 0.867 | F 88% |
| 61 | 8.30 to 8.61 | 0.92 | 0.18 | 0.861 | F 84% |
| 62 | 8.38 to 8.80 | 1.06 | 0.12 | 0.858 | F 81% |
| 63 | 8.71 to 9.07 | 1.08 | 0.26 | 0.848 | F 86% |
| 64 | 8.88 to 9.29 | 1.08 | 0.13 | 0.841 | F 84% |
| 65 | 9.08 to 9.51 | 1.20 | 0.21 | 0.833 | F 75% |
| 66 | 9.23 to 9.69 | 1.12 | 0.24 | 0.827 | F 81% |
| 67 | 9.57 to 9.91 | 1.20 | 0.15 | 0.820 | F 71% |
| 68 | 9.69 to 10.11 | 1.13 | 0.14 | 0.813 | F 73% |
| 69 | 9.89 to 10.57 | 0.99 | 0.09 | 0.804 | F 79% |
| 70 | 10.22 to 10.75 | 0.85 | 0.13 | 0.795 | F 74% |
| 71 | 11.02 to 11.32 | 0.80 | 0.04 | 0.774 | F 92% |
| 72 | 11.08 to 11.42 | 0.86 | 0.03 | 0.768 | F 88% |
| 73 | 12.77 to 13.44 | 1.21 | 0.16 | 0.706 | F 90% |
| 74 | 12.84 to 13.55 | 0.97 | 0.10 | 0.698 | F 94% |
| 75 | 13.18 to 13.93 | 0.93 | 0.09 | 0.686 | F 95% |
| 76 | 13.58 to 14.07 | 0.99 | 0.06 | 0.675 | F 92% |
| 77 | 13.90 to 14.57 | 0.96 | 0.06 | 0.660 | F 91% |
| 78 | 14.32 to 14.76 | 0.89 | 0.02 | 0.647 | F 93% |
| 79 | 14.70 to 15.41 | 0.87 | 0.04 | 0.634 | F 92% |
| 80 | 14.89 to 16.02 | 0.75 | 0.05 | 0.614 | F 88% |
| 81 | 16.08 to 16.43 | 0.86 | 0.02 | 0.587 | F 72% |
| 82 | 16.10 to 17.06 | 0.78 | 0.04 | 0.575 | F 80% |
| 83 | 17.63 to 18.13 | 0.66 | 0.02 | 0.529 | F 69% |
| 84 | 18.09 to 18.92 | 0.61 | 0.02 | 0.506 | F 71% |

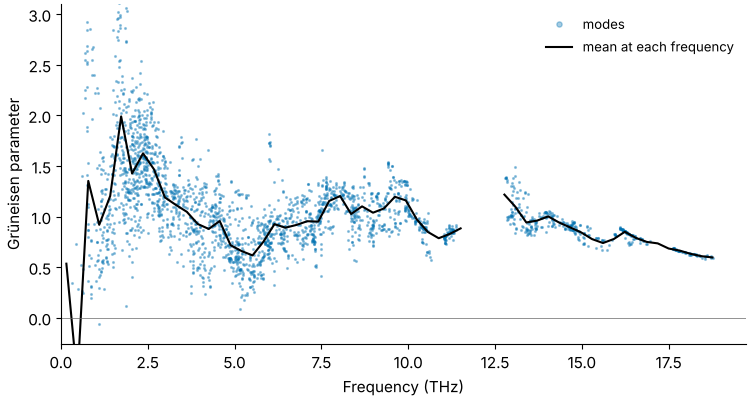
The volume Grüneisen parameters of 2,500 modes of S1 picked at random from the mesh, of which 16 lie outside the plot. A positive one softens as the crystal swells. Modes with a negative one hold 0.6% of the heat capacity at 300 K.

### Expansion to first order

Warming at a fixed cell builds up a thermal pressure, positive in compression, whose slope with temperature is Σ c·γᵢ/V over the modes, where c is a mode's heat capacity. Letting the cell yield turns that into α = S·Σ c·γ/V. At 300 K, Cv = 2.6696 k per atom and V = 16.537 Å³ per atom, so Cv/V = 2.2288 MPa/K.

| Direction | γ, weighted by heat capacity | Thermal pressure's slope (MPa/K) | α (10⁻⁶/K) |
| --- | --- | --- | --- |
| xx | 1.109 | 2.472 | 28.50 |
| yy | 1.067 | 2.377 | 9.96 |
| zz | 1.125 | 2.508 | 27.97 |
| yz | −0.064 | −0.142 | 21.85 |
| xz | 0.000 | 0.000 | −0.04 |
| xy | 0.000 | 0.000 | 0.07 |

The first three add up to a volume coefficient of 66.4×10⁻⁶/K, and the shears are engineering strains. The tensor's principal values are 4.8, 28.5, 33.1×10⁻⁶/K. Zero-point motion alone swells the static cell by 0.89% in volume. The heat capacity at constant pressure adds T·V·α·C·α, which is 0.0579 k per atom at 300 K.

| T (K) | γ = αBV/Cv | α along a (10⁻⁶/K) | along b | along c | α volume | Volume over the static one (%) | Cp (J/(K mol of atoms)) |
| --- | --- | --- | --- | --- | --- | --- | --- |
| 30 | 1.435 | 7.56 | −0.78 | 8.46 | 15.44 | 0.903 | 3.883 |
| 40 | 1.408 | 10.68 | −0.29 | 11.55 | 22.25 | 0.922 | 5.711 |
| 50 | 1.364 | 13.13 | 0.33 | 14.00 | 27.87 | 0.947 | 7.384 |
| 75 | 1.274 | 17.61 | 2.07 | 18.28 | 38.56 | 1.031 | 10.958 |
| 100 | 1.218 | 20.75 | 3.72 | 21.00 | 46.21 | 1.137 | 13.765 |
| 125 | 1.180 | 23.01 | 5.14 | 22.84 | 51.80 | 1.260 | 15.952 |
| 150 | 1.153 | 24.64 | 6.32 | 24.12 | 55.91 | 1.395 | 17.663 |
| 200 | 1.116 | 26.68 | 8.06 | 25.71 | 61.29 | 1.689 | 20.079 |
| 250 | 1.094 | 27.82 | 9.20 | 26.59 | 64.46 | 2.004 | 21.633 |
| 300 | 1.080 | 28.50 | 9.95 | 27.13 | 66.43 | 2.332 | 22.678 |
| 350 | 1.070 | 28.94 | 10.47 | 27.48 | 67.72 | 2.667 | 23.416 |
| 400 | 1.063 | 29.23 | 10.84 | 27.71 | 68.61 | 3.008 | 23.962 |
| 450 | 1.059 | 29.44 | 11.11 | 27.88 | 69.24 | 3.353 | 24.384 |
| 500 | 1.055 | 29.59 | 11.30 | 28.00 | 69.70 | 3.700 | 24.722 |
| 600 | 1.050 | 29.79 | 11.57 | 28.16 | 70.33 | 4.401 | 25.241 |
| 700 | 1.047 | 29.92 | 11.74 | 28.26 | 70.71 | 5.106 | 25.637 |
| 800 | 1.045 | 30.00 | 11.85 | 28.33 | 70.97 | 5.815 | 25.964 |

Under 30 K the mesh is too coarse for the few modes that count. By 900 K the strain from warming has passed 1.7% in the mean or 3% in one direction, and a theory of first order gives no value.

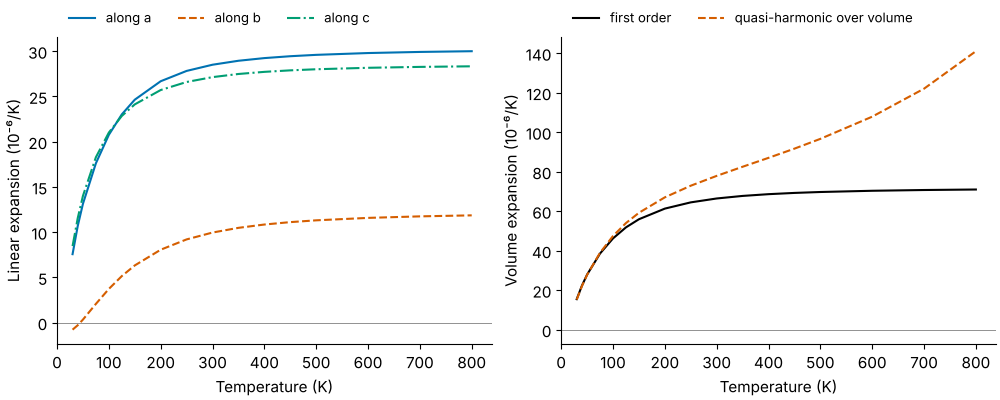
The coefficients of thermal expansion of S1, along the conventional cell's axes to first order (left) and of its volume (right). The first-order curves end before the strain from warming passes 1.7% in the mean or 3% in one direction. The quasi-harmonic curve ends where its least free energy leaves the volumes in the fit, or at 1,000 K.

### The quasi-harmonic approximation over volume

At each of these volumes the cell's shape and the atoms were relaxed in the static potential, and the phonons were calculated again. Energies are in meV per atom, the static one being measured from the static minimum.

| Change (%) | Volume (Å³/atom) | Static energy | Static pressure (GPa) | Lowest mode (THz) | Mean (THz) | Phonons' free energy at 0 K | 300 K | 600 K | 900 K | In the fit |
| --- | --- | --- | --- | --- | --- | --- | --- | --- | --- | --- |
| −3.5 | 15.958 | 2.46 | 1.415 | 0.22 | 6.676 | 41.42 | −10.08 | −135.45 | −299.74 | no |
| −2.0 | 16.207 | 0.78 | 0.771 | 0.22 | 6.590 | 40.88 | −11.43 | −137.99 | −303.50 | yes |
| −1.0 | 16.372 | 0.19 | 0.374 | 0.22 | 6.534 | 40.53 | −12.32 | −139.66 | −305.97 | yes |
| 0.0 | 16.537 | 0.00 | 0.000 | 0.22 | 6.480 | 40.20 | −13.19 | −141.31 | −308.41 | yes |
| 1.0 | 16.703 | 0.18 | −0.351 | 0.22 | 6.427 | 39.87 | −14.05 | −142.92 | −310.81 | yes |
| 2.0 | 16.868 | 0.72 | −0.680 | 0.22 | 6.376 | 39.56 | −14.90 | −144.54 | −313.21 | yes |
| 3.5 | 17.116 | 2.13 | −1.136 | 0.21 | 6.303 | 39.10 | −16.16 | −146.92 | −316.74 | yes |
| 5.0 | 17.364 | 4.21 | −1.543 | 0.21 | 6.233 | 38.67 | −17.42 | −149.32 | −320.31 | yes |
| 7.0 | 17.695 | 7.90 | −2.013 | 0.20 | 6.147 | 38.13 | −19.06 | −152.44 | −324.95 | yes |
| 9.5 | 18.108 | 13.71 | −2.458 | 0.17 | 6.044 | 37.50 | −21.51 | −157.19 | −332.03 | yes |

Modes that are imaginary or under 0.1 THz are left out of the sums, and take their entropy with them. So the fit uses the longest run of volumes round the static one in which a real lowest mode keeps a third of its frequency, the share that is left out changes by under 0.05%, the cell relaxed, and the results lie on smooth curves.

The static energy is fitted by a third-order Birch–Murnaghan curve, which gives the calculated pressures within 0.04 GPa, and the phonons' free energy by a parabola, which misses it at 300 K by at most 0.142 meV per atom. Their sum F is least at the equilibrium volume. There B = V·∂²F/∂V², α = (∂s/∂V)/B with s the entropy, and Cp = Cv + T·V·B·α².

| T (K) | Volume (Å³/atom) | B (GPa) | α volume (10⁻⁶/K) | The same to first order | Cp (J/(K mol of atoms)) |
| --- | --- | --- | --- | --- | --- |
| 0 | 16.6810 | 35.7 | 0.0 | 0.0 | 0.000 |
| 50 | 16.6910 | 35.3 | 27.7 | 27.9 | 7.464 |
| 75 | 16.7048 | 35.0 | 39.0 | 38.6 | 11.052 |
| 100 | 16.7233 | 34.6 | 47.4 | 46.2 | 13.868 |
| 125 | 16.7443 | 34.1 | 54.0 | 51.8 | 16.061 |
| 150 | 16.7680 | 33.7 | 59.2 | 55.9 | 17.776 |
| 200 | 16.8213 | 32.7 | 67.0 | 61.3 | 20.202 |
| 250 | 16.8802 | 31.8 | 72.9 | 64.5 | 21.773 |
| 300 | 16.9439 | 30.8 | 77.9 | 66.4 | 22.848 |
| 350 | 17.0124 | 29.7 | 82.5 | 67.7 | 23.630 |
| 400 | 17.0842 | 28.7 | 87.0 | 68.6 | 24.237 |
| 450 | 17.1607 | 27.6 | 91.7 | 69.2 | 24.738 |
| 500 | 17.2420 | 26.5 | 96.6 | 69.7 | 25.177 |
| 600 | 17.4184 | 24.3 | 107.9 | 70.3 | 25.982 |
| 700 | 17.6196 | 21.8 | 122.0 | 70.7 | 26.817 |
| 800 | 17.8520 | 19.3 | 141.0 | 71.0 | 27.823 |

By 900 K the least free energy has left the volumes in the fit, and no value is given.

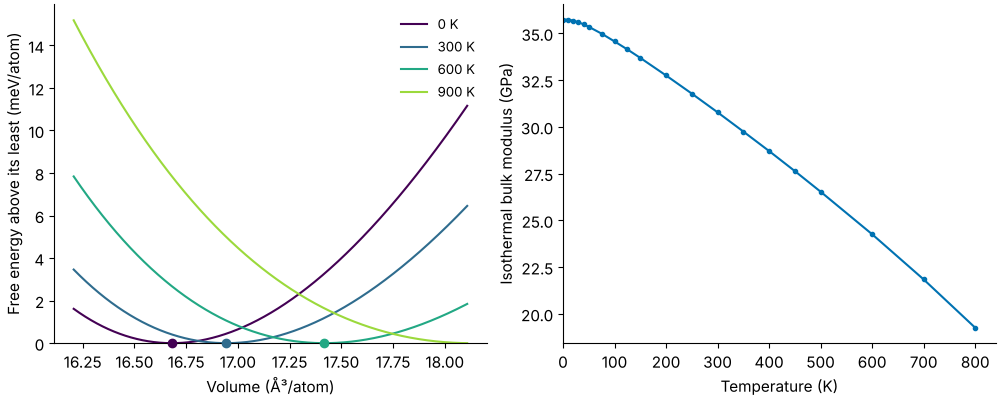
The fitted quasi-harmonic free energy of S1 against volume, each curve measured from its own lowest value, with a dot on each minimum that lies inside the range (left). The bulk modulus is the curvature at the minimum (right).

### Error bars

The first-order calculation was repeated with a supercell of 1092 atoms, a mesh of 8×6×4 and strains of ±1.0%. Its lowest mode is 0.17 THz. At 300 K the two runs give the following.

| Run | α along a (10⁻⁶/K) | along b | along c | α volume | γ = αBV/Cv | Static B (GPa) | Cp (J/(K mol of atoms)) | Entropy (J/(K mol of atoms)) |
| --- | --- | --- | --- | --- | --- | --- | --- | --- |
| Main | 28.50 | 9.95 | 27.13 | 66.43 | 1.08 | 36.22 | 22.68 | 32.29 |
| Repeated | 28.11 | 9.96 | 27.13 | 66.02 | 1.07 | 36.24 | 22.67 | 32.29 |

The fit over volume was repeated without an outer volume.

| Fit | B (GPa) | α volume (10⁻⁶/K) |
| --- | --- | --- |
| All volumes | 30.78 | 77.87 |
| Without the smallest | 30.65 | 77.09 |
| Without the largest | 32.31 | 73.23 |

The potential was tested against r²SCAN+rVV10 in a cell of 28 atoms of S1, at rest and with every atom moved at random by about 0.06 Å along each axis, one way and then the opposite way. The part of the forces that changes sign is harmonic, and the part that keeps its sign is anharmonic.

| Part | DFT's rms force (eV/Å) | The potential's over DFT's, by least squares | Rms miss |
| --- | --- | --- | --- |
| Harmonic | 0.5833 | 1.01 | 4% |
| Anharmonic | 0.1158 | 1.01 | 3% |

Scaling each set of constants to match DFT gives a further row. The expansion goes as the cubic constants over the square of the harmonic ones, γ as their plain ratio, B as the harmonic ones, and the entropy as −1.5R times their logarithm.

| Value | Source | Arithmetic | Change |
| --- | --- | --- | --- |
| Volume expansion, first order (10⁻⁶/K) | supercell, mesh and strain | 66.02 − 66.43 | −0.41 |
| Volume expansion, first order (10⁻⁶/K) | the two theories | 77.87 − 66.43 | 11.44 |
| Volume expansion, first order (10⁻⁶/K) | the overall force ratio to DFT | 66.43 × (1.01²/1.01 − 1) | 0.66 |
| Volume expansion, quasi-harmonic over volume (10⁻⁶/K) | the two theories | 66.43 − 77.87 | −11.44 |
| Volume expansion, quasi-harmonic over volume (10⁻⁶/K) | the fit's range | 73.23 − 77.87 | −4.64 |
| Volume expansion, quasi-harmonic over volume (10⁻⁶/K) | the overall force ratio to DFT | 77.87 × (1.01²/1.01 − 1) | 0.78 |
| Grüneisen parameter, αBV/Cv | supercell, mesh and strain | 1.07 − 1.08 | −0.01 |
| Grüneisen parameter, αBV/Cv | the two theories | 11.44 × 0.0163, which is BV/Cv in 10⁶ K | 0.19 |
| Grüneisen parameter, αBV/Cv | the overall force ratio to DFT | 1.08 × (1.01/1.01 − 1) | 0.00 |
| Cp (J/(K mol of atoms)) | supercell, mesh and strain | 22.67 − 22.68 | −0.01 |
| Cp (J/(K mol of atoms)) | the expansion's bar | 2 × 11.47/66.43 × 0.48, which is Cp − Cv | 0.17 |
| Vibrational entropy (J/(K mol of atoms)) | supercell, mesh and strain | 32.29 − 32.29 | 0.00 |
| Vibrational entropy (J/(K mol of atoms)) | the overall force ratio to DFT | 1.5R × ln 1.01 | 0.12 |
| Static bulk modulus (GPa) | supercell, mesh and strain | 36.24 − 36.22 | 0.02 |
| Static bulk modulus (GPa) | the overall force ratio to DFT | 36.22 × (1/1.01 − 1) | −0.36 |
| Bulk modulus, quasi-harmonic over volume (GPa) | the fit's range | 32.31 − 30.78 | 1.53 |
| Bulk modulus, quasi-harmonic over volume (GPa) | the overall force ratio to DFT | 30.78 × (1/1.01 − 1) | −0.30 |

A value's bar is the root of the sum of the squares of its changes, and at least one in the last place that is printed.

## The polymorph's values

| At 300 K | Value | Error bar | The bar covers |
| --- | --- | --- | --- |
| Volume expansion, first order (10⁻⁶/K) | 66.4 | ±11.5 | supercell, mesh and strain; the two theories; the overall force ratio to DFT |
| Volume expansion, quasi-harmonic over volume (10⁻⁶/K) | 77.9 | ±12.4 | the two theories; the fit's range; the overall force ratio to DFT |
| Grüneisen parameter, αBV/Cv | 1.08 | ±0.19 | supercell, mesh and strain; the two theories; the overall force ratio to DFT |
| Cp (J/(K mol of atoms)) | 22.68 | ±0.17 | supercell, mesh and strain; the expansion's bar |
| Vibrational entropy (J/(K mol of atoms)) | 32.29 | ±0.12 | supercell, mesh and strain; the overall force ratio to DFT |
| Static bulk modulus (GPa) | 36.2 | ±0.4 | supercell, mesh and strain; the overall force ratio to DFT |
| Bulk modulus, quasi-harmonic over volume (GPa) | 30.8 | ±1.6 | the fit's range; the overall force ratio to DFT |
| Cp (J/(g K)) | 0.470 | ±0.004 | supercell, mesh and strain; the expansion's bar |
| Debye temperature of the hot limit, from the mean square frequency (K) | 488 | not calculated | nothing |

The linear expansion of S1 at 300 K, to first order and in 10⁻⁶/K, is:

| Run | Along a | Along b | Along c | Least principal value | Middle | Greatest |
| --- | --- | --- | --- | --- | --- | --- |
| Main | 28.5 | 10.0 | 27.1 | 4.8 | 28.5 | 33.1 |
| Repeated with other settings | 28.1 | 10.0 | 27.1 | 5.0 | 28.1 | 32.9 |

As a test, six supercells were drawn from the harmonic phonons' own distribution of displacements, with zero-point motion. This is the rms force that the harmonic constants miss in them, as a share of the whole, at the first of 100, 300 and 600 K where it passes 40%. The test's supercell is smaller than the phonons', and has harmonic constants of its own. A large share need not shift an element's mean frequency much.

| T (K) | All atoms of S1 | F | Cu | Zn | Cs |
| --- | --- | --- | --- | --- | --- |
| 300 | 34% | 35% | 30% | 35% | 43% |
| 600 | 50% | 52% | 45% | 46% | 62% |

No bar covers anharmonicity beyond the quasi-harmonic level or the functional's error. The test against DFT enters only as overall ratios of the forces in a fixed cell, and strains nothing, so the potential's error can be far over these bars, most of all in the bulk modulus. In S1 50% of the rms force at 600 K isn't harmonic, so its values at that temperature and above are rough. For Cs in S1 43% of the rms force isn't harmonic at 300 K, so that element's motion is rough from there. No separate long-range electric term is added to the phonons, so the splitting of longitudinal from transverse optical modes is missing at Γ and rough near it. Values above room temperature assume that the phase survives.
